# The orderings of Th4Sc2Pd2O13 on framework F1

The nominal charges in Th4Sc2Pd2O13 are Th +4, Sc +3, Pd +2 and O -2. This lists ways in which its elements can be arranged on one framework, each relaxed, atoms and cell together. These energies come from the open learned potential PET-OMat (pet-omat-s v1.0.0), an open potential that learned PBE, not from DFT, and are for static structures at zero pressure.

Framework F1 was taken from state S1. In its cell of 42 atoms, Sc and Th share sites, which gives 495 arrangements. With the shared sites taken as alike it has space group C2, and 2 symmetry operations map the cell on itself. Symmetry leaves 255 distinct ones, and all were relaxed.

The mean cell, in Å and degrees: a 7.723, b 8.828, c 8.876, α 92.4, β 102.7, γ 89.9
Its other atoms, in fractional coordinates:
Pd 0.256 0.936 0.803
Pd 0.355 0.066 0.191
Pd 0.761 0.935 0.807
Pd 0.856 0.065 0.195
O 0.000 0.881 0.284
O 0.173 0.753 0.904
O 0.097 0.880 0.588
O 0.135 0.328 0.782
O 0.327 0.619 0.537
O 0.422 0.007 0.995
O 0.307 0.123 0.405
O 0.351 0.112 0.704
O 0.239 0.670 0.217
O 0.479 0.463 0.150
O 0.070 0.379 0.464
O 0.218 0.249 0.095
O 0.405 0.540 0.850
O 0.498 0.885 0.286
O 0.680 0.754 0.910
O 0.602 0.869 0.594
O 0.627 0.329 0.781
O 0.837 0.616 0.540
O 0.928 0.004 0.000
O 0.807 0.124 0.410
O 0.856 0.115 0.710
O 0.735 0.671 0.221
O 0.977 0.465 0.155
O 0.563 0.385 0.460
O 0.720 0.247 0.096
O 0.906 0.533 0.849
The shared sites:
1 0.454 0.709 0.067
2 0.118 0.569 0.708
3 0.284 0.837 0.423
4 0.423 0.289 0.937
5 0.261 0.427 0.299
6 0.078 0.167 0.577
7 0.959 0.712 0.064
8 0.617 0.577 0.705
9 0.792 0.836 0.428
10 0.928 0.286 0.939
11 0.762 0.427 0.297
12 0.576 0.165 0.573

Each line gives the elements on the shared sites in that order, the space group before relaxing if it isn't P1, the number of arrangements that symmetry makes the same as this one, the relaxed volume in Å³/atom, and the energy in meV per atom above the lowest state of Th4Sc2Pd2O13 that the search found. These are the 100 lowest of the 255, in no order.

Th Th Sc Th Sc Th Th Th Th Th Sc Sc, ×2, 13.91, +42.5
Th Th Sc Th Sc Sc Sc Th Th Th Th Th, ×2, 13.73, +42.6
Sc Th Th Th Th Sc Sc Th Sc Th Th Th, ×2, 13.79, +49.7
Th Sc Sc Sc Th Th Th Th Th Th Th Sc, ×2, 13.85, +44.5
Sc Th Th Th Sc Sc Th Th Sc Th Th Th, ×2, 13.98, +49.5
Sc Th Th Th Th Sc Th Th Th Sc Th Sc, ×2, 14.06, +35.7
Th Sc Sc Th Sc Sc Th Th Th Th Th Th, ×2, 13.72, +43.4
Th Th Sc Sc Th Th Th Th Sc Sc Th Th, ×1, 13.97, +39.6
Th Sc Sc Th Th Th Th Th Th Th Sc Sc, ×2, 13.98, +44.3
Sc Th Th Sc Th Th Th Th Sc Th Th Sc, ×2, 13.83, +44.2
Th Th Sc Sc Sc Th Th Th Th Th Th Sc, ×2, 13.86, +43.1
Th Sc Sc Th Th Th Sc Th Sc Th Th Th, ×2, 14.02, +34.8
Th Th Sc Sc Th Th Th Th Sc Th Sc Th, ×2, 14.01, +32.6
Th Sc Sc Th Th Th Th Th Th Sc Th Sc, ×2, 13.95, +39.1
Th Sc Sc Th Sc Th Th Th Sc Th Th Th, ×2, 14.09, +38.4
Th Th Sc Th Sc Th Th Th Th Sc Th Sc, ×2, 13.91, +39.6
Th Th Sc Th Sc Th Sc Th Sc Th Th Th, ×2, 13.93, +30.7
Sc Th Th Th Th Sc Th Th Th Th Sc Sc, ×2, 14.01, +38.8
Sc Th Th Th Th Th Th Sc Sc Th Th Sc, ×2, 13.84, +37.6
Th Th Sc Th Sc Th Th Sc Th Th Th Sc, ×2, 13.85, +43.2
Th Sc Sc Th Th Th Th Sc Th Th Th Sc, ×2, 13.88, +43.2
Th Th Th Sc Th Sc Th Th Sc Th Th Sc, ×2, 13.74, +18.7
Sc Sc Sc Th Th Th Th Th Sc Th Th Th, ×2, 14.03, +36.7
Th Sc Th Th Th Th Th Th Sc Sc Th Sc, ×2, 13.89, +48.4
Th Th Th Sc Sc Sc Th Th Th Th Th Sc, ×2, 13.95, +38.5
Th Th Th Th Th Th Sc Th Sc Sc Th Sc, ×2, 13.86, +46.6
Th Th Th Th Sc Sc Th Th Th Th Sc Sc, ×1, 13.91, +33.2
Sc Th Sc Th Th Th Sc Th Sc Th Th Th, ×1, 13.97, +30.3
Th Sc Th Sc Th Sc Th Th Th Th Th Sc, ×2, 13.90, +33.9
Sc Th Sc Th Sc Th Th Th Sc Th Th Th, ×2, 13.88, +32.3
Sc Th Sc Th Th Th Th Th Th Sc Th Sc, ×2, 13.94, +37.1
Th Th Th Th Th Th Sc Th Sc Th Sc Sc, ×2, 13.79, +48.9
Th Sc Th Sc Th Th Th Th Sc Th Th Sc, ×2, 13.89, +49.8
Sc Th Sc Th Th Sc Sc Th Th Th Th Th, ×2, 13.88, +44.6
Th Th Th Th Th Sc Sc Th Th Sc Th Sc, ×2, 13.92, +30.8
Sc Th Sc Th Th Th Th Th Th Th Sc Sc, ×2, 13.83, +47.3
Th Th Th Th Sc Th Th Th Sc Th Sc Sc, ×2, 13.87, +43.5
Th Th Th Sc Sc Th Th Th Sc Th Th Sc, ×2, 13.91, +49.9
Sc Th Sc Sc Th Th Th Th Th Th Th Sc, ×2, 13.75, +43.8
Th Sc Th Th Th Sc Sc Th Sc Th Th Th, ×2, 13.80, +42.2
Th Sc Th Th Th Th Th Th Sc Th Sc Sc, ×2, 13.82, +47.1
Th Sc Th Th Th Sc Th Th Th Sc Th Sc, ×2, 13.91, +26.7
Th Sc Th Th Sc Sc Th Th Sc Th Th Th, ×2, 13.83, +48.0
Sc Sc Sc Th Th Sc Th Th Th Th Th Th, ×2, 13.86, +43.6
Th Th Th Sc Th Th Sc Th Sc Th Th Sc, ×2, 13.96, +43.6
Th Sc Th Th Th Sc Th Sc Th Th Th Sc, ×1, 13.98, +23.4
Th Th Sc Sc Th Sc Th Th Th Th Th Sc, ×2, 13.73, +13.5
Th Th Th Th Th Sc Sc Sc Th Th Th Sc, ×2, 13.88, +39.1
Th Th Sc Th Th Th Th Th Sc Sc Th Sc, ×2, 13.75, +23.6
Th Th Th Th Sc Sc Th Sc Th Th Th Sc, ×2, 14.05, +39.1
Th Th Th Th Sc Th Th Sc Sc Th Th Sc, ×2, 13.85, +43.5
Th Th Sc Th Th Th Th Th Sc Th Sc Sc, ×2, 13.73, +18.4
Th Th Sc Sc Th Th Th Th Sc Th Th Sc, ×2, 13.72, +20.2
Th Sc Sc Th Th Sc Th Th Sc Th Th Th, ×2, 13.77, +17.8
Th Sc Th Th Th Th Th Sc Sc Th Th Sc, ×2, 13.90, +42.4
Sc Th Sc Th Sc Th Th Th Th Th Th Sc, ×2, 13.77, +41.9
Th Sc Th Sc Th Sc Th Th Sc Th Th Th, ×2, 13.84, +46.1
Th Sc Th Th Th Th Sc Th Sc Th Th Sc, ×2, 13.90, +46.5
Th Th Th Sc Sc Sc Th Th Sc Th Th Th, ×2, 13.94, +42.8
Th Th Th Sc Th Sc Th Th Th Sc Th Sc, ×1, 13.93, +25.5
Th Th Th Sc Th Th Th Th Sc Th Sc Sc, ×2, 13.80, +45.7
Th Sc Th Th Sc Th Th Th Sc Th Th Sc, ×2, 13.98, +45.1
Th Sc Th Th Sc Sc Th Th Th Th Th Sc, ×2, 13.96, +34.2
Th Th Th Sc Th Sc Th Th Th Th Sc Sc, ×2, 14.04, +34.4
Th Th Th Sc Th Th Th Th Sc Sc Th Sc, ×2, 13.77, +49.1
Th Sc Th Th Th Sc Sc Th Th Th Th Sc, ×2, 14.02, +29.1
Sc Th Sc Sc Th Th Th Th Sc Th Th Th, ×2, 13.93, +31.8
Th Th Sc Th Sc Th Th Th Sc Th Th Sc, ×2, 13.79, +13.8
Th Th Sc Th Th Th Sc Th Sc Th Th Sc, ×2, 13.77, +22.9
Th Th Th Sc Th Th Th Sc Sc Th Th Sc, ×2, 13.81, +43.6
Th Sc Sc Th Th Th Th Th Sc Th Th Sc, ×2, 13.84, +25.5
Th Sc Sc Th Th Sc Th Th Th Th Th Sc, ×2, 13.79, +12.0
Th Th Sc Th Th Sc Sc Th Th Th Th Sc, ×2, 13.80, +20.7
Th Th Sc Th Sc Sc Th Th Th Th Th Sc, ×2, 13.78, +15.8
Th Th Sc Sc Sc Th Th Th Sc Th Th Th, ×2, 13.95, +36.5
Th Sc Sc Th Th Th Th Th Sc Th Sc Th, ×2, 13.93, +35.9
Th Th Sc Sc Th Th Th Th Th Sc Th Sc, ×2, 13.91, +41.6
Th Th Sc Sc Th Th Sc Th Sc Th Th Th, ×2, 13.97, +39.0
Sc Th Th Th Sc Sc Th Th Th Th Th Sc, ×2, 14.04, +43.0
Th Th Sc Th Th Sc Th Th Sc Th Th Sc, C2, ×1, 13.69, +0.6
Th Sc Sc Sc Th Th Th Th Sc Th Th Th, ×2, 14.05, +43.9
Sc Th Th Th Th Sc Sc Th Th Th Th Sc, ×1, 13.96, +39.5
Th Th Sc Th Sc Th Th Th Sc Th Sc Th, ×1, 13.98, +23.6
Th Sc Sc Sc Th Sc Th Th Th Th Th Th, ×2, 13.83, +43.3
Th Th Sc Th Sc Th Sc Th Th Th Th Sc, ×2, 13.87, +47.3
Sc Th Th Th Sc Th Th Th Sc Th Th Sc, ×2, 13.87, +44.8
Th Sc Sc Th Sc Th Th Th Th Th Th Sc, ×2, 13.89, +42.8
Th Th Sc Sc Th Sc Sc Th Th Th Th Th, ×2, 13.78, +47.4
Sc Sc Th Th Th Th Th Th Sc Th Th Sc, ×2, 13.88, +46.7
Th Sc Sc Th Th Th Th Th Sc Sc Th Th, ×2, 13.96, +39.2
Th Th Sc Sc Th Th Th Th Th Th Sc Sc, ×2, 13.85, +47.6
Th Th Sc Sc Sc Sc Th Th Th Th Th Th, ×2, 13.74, +49.7
Sc Th Th Sc Th Sc Th Th Sc Th Th Th, ×2, 13.90, +46.3
Th Sc Th Th Th Sc Th Th Sc Th Th Sc, ×2, 13.74, +17.8
Th Sc Sc Th Th Th Th Sc Sc Th Th Th, ×1, 13.91, +32.8
Th Th Th Th Sc Sc Th Th Sc Th Th Sc, ×2, 13.88, +22.2
Th Th Th Th Th Sc Sc Th Sc Th Th Sc, ×2, 13.72, +21.5
Sc Th Th Th Th Sc Th Sc Sc Th Th Th, ×2, 14.00, +47.3
Sc Th Sc Th Th Th Th Th Sc Th Th Sc, ×2, 13.74, +13.5
Th Th Sc Sc Th Th Th Sc Th Th Th Sc, ×2, 13.74, +43.0

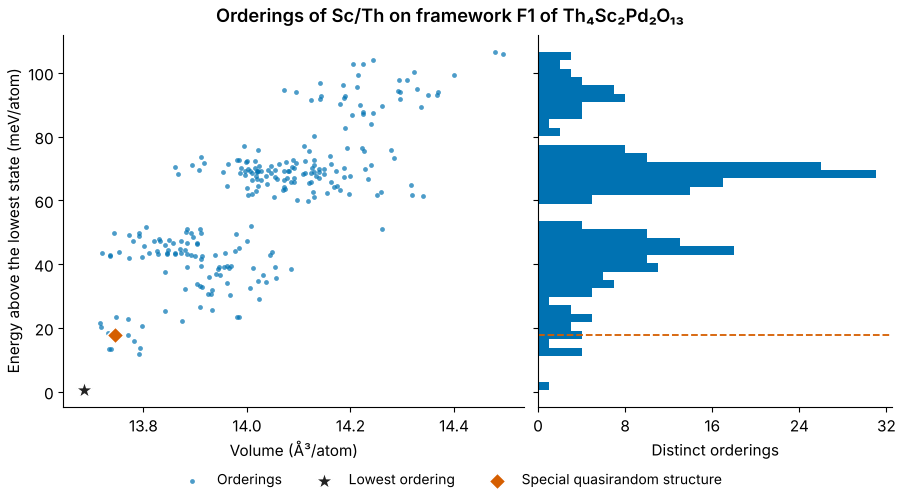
The 255 distinct orderings of Sc/Th in the 42-atom cell of framework F1 lie from +0.6 to +106.7 meV/atom once relaxed. The special quasirandom structure lies at +17.7. The mean over all arrangements is +59.7.
